# The electronic structure of ErCrInO5, state by state (part 1 of 2)

The nominal charges in ErCrInO5 are Er +3, Cr +6, In +1 and O -2. A search with a learned interatomic potential found its low states, of which a few were chosen to stand for the rest. The states were relaxed in DFT (VASP 6.6.1, r²SCAN+rVV10, PAW, a cutoff of 600 eV, no spin-orbit coupling and no U), keeping their symmetry. They were picked by the potential's energies, as the lowest states of the close polymorphs and of some unlike ones, with samples of the orderings, so some low states are left out. The relaxations used a coarser k-mesh than the final energies and bands. Spins started parallel, so other magnetic orders weren't tried here. The 4f electrons of Er were held in the core. A structure is given by its space group, its conventional cell in Å and degrees, and one atom of each site, with its Wyckoff position and fractional coordinates. Wave vectors and meshes refer to the primitive cell that was calculated, which isn't always the one printed. An atom's neighbours are those within 1.2 times the distance of its nearest, with each distance scaled by the two atoms' covalent radii, and any within the sum of those radii.

F1-1, one ordering of polymorph F1, has 32 atoms in the cell that was calculated.
Its relaxation, from the learned potential's structure, with the volume in Å³/atom, the pressure in GPa, the largest force in eV/Å and the energy in meV/atom above the last step's:
11.593 +3.19 4.081 +57.65
11.705 +2.12 2.411 +17.31
11.776 +0.95 0.709 +2.63
11.887 +0.02 0.236 +1.83
11.846 -0.06 0.135 +0.16
11.848 +0.03 0.018 0.00
Relaxed:
Pmc21; a 5.892, b 7.624, c 8.440, α 90.0, β 90.0, γ 90.0
Er 2b 0.500 0.359 0.166
Er 2b 0.500 0.074 0.847
Cr 4c 0.746 0.718 0.013
In 2a 0.000 0.119 0.155
In 2a 0.000 0.346 0.842
O 2b 0.500 0.876 0.080
O 2a 0.000 0.609 0.922
O 4c 0.269 0.851 0.812
O 2b 0.500 0.577 0.932
O 4c 0.261 0.417 0.684
O 2a 0.000 0.850 0.125
O 4c 0.753 0.223 0.991
Er has 6 or 8 O at 2.19–2.58 Å; Cr has 6 O at 1.77–2.03 Å; In has 5 or 6 O at 2.07–2.37 Å.
By those neighbours, the Er polyhedra share corners and edges with one another and form sheets; the Cr polyhedra share edges with one another and form chains; the In polyhedra share corners and edges with one another and form chains. All the bonds between cations and anions together form a three-dimensional network.

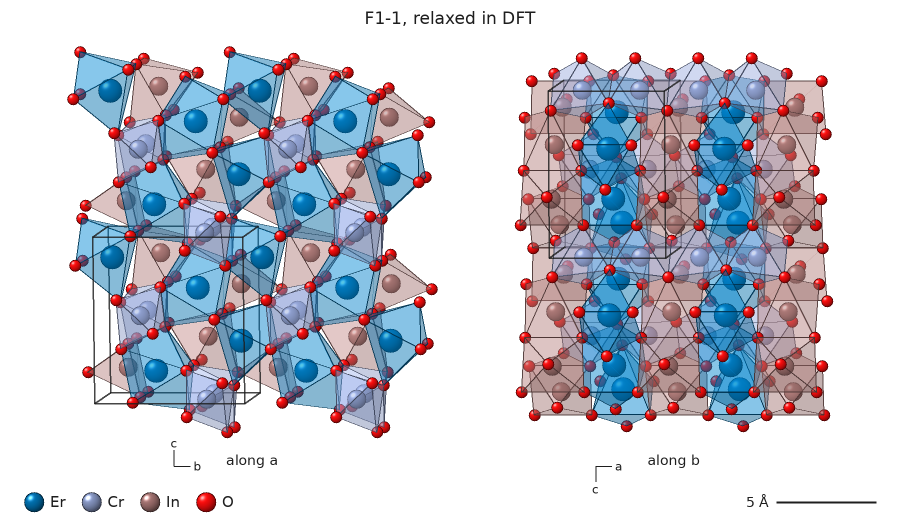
F1-1, relaxed in DFT, seen along a (left) and along b (right), with its conventional cell outlined. Polyhedra are drawn round Er, Cr and In.

Volume 11.85 Å³/atom. Energy 0.0 meV/atom above DFT's lowest, where the learned potential had 0.0 above its own lowest of these.
On the final k-mesh, 4×3×3, the largest force is 0.023 eV/Å.
The gap is 0.65 eV, and direct.
The valence top lies at X in the up spin, and is 66% Cr d, 25% O p and 6% Er p. Its inverse masses along x, y and z are 0.04, 0.05 and 0.05 per electron mass.
The conduction bottom lies at X in the up spin, and is 76% Cr d and 18% O p. Its inverse masses along x, y and z are 0.32, 0.16 and 0.27 per electron mass.
The net moment's size is 8.00 μB for the 32 atoms, with O -0.08 to 0.06 and Cr 1.92 in the atoms' spheres.
The relaxation and the bands in r²SCAN+rVV10 took 5011 s on 16 CPU cores (AMD EPYC), not counting earlier runs of it.
The bands nearest the valence top, in eV from it, for the up spin:
Γ: -0.77 -0.76 -0.75 -0.55 -0.31 -0.21 -0.04 -0.02 0.81 0.87 0.89 1.07 2.85 3.09 3.36 3.39
X: -0.56 -0.41 -0.37 -0.32 -0.32 -0.28 -0.22 0.00 0.65 0.80 0.90 0.97 2.92 3.02 3.39 3.44
S: -0.59 -0.48 -0.40 -0.33 -0.24 -0.20 -0.14 -0.02 0.71 0.77 0.90 0.96 2.55 3.01 3.08 3.42
Y: -0.78 -0.77 -0.76 -0.54 -0.32 -0.17 -0.05 -0.02 0.83 0.90 0.93 0.98 3.15 3.24 3.60 3.66
Z: -0.76 -0.76 -0.62 -0.62 -0.14 -0.14 -0.10 -0.10 0.91 0.91 0.96 0.96 3.17 3.17 3.59 3.59
U: -0.52 -0.52 -0.37 -0.37 -0.19 -0.19 -0.08 -0.08 0.74 0.74 0.97 0.97 2.88 2.88 3.27 3.27
R: -0.39 -0.39 -0.39 -0.39 -0.28 -0.28 -0.06 -0.06 0.76 0.76 0.95 0.95 2.93 2.93 3.37 3.37
T: -0.77 -0.77 -0.63 -0.63 -0.15 -0.15 -0.04 -0.04 0.90 0.90 0.97 0.97 3.21 3.21 3.66 3.66
0.2 of the way from Γ to X: -0.76 -0.72 -0.69 -0.51 -0.31 -0.21 -0.04 -0.03 0.79 0.87 0.87 1.06 2.88 3.12 3.36 3.45
0.4 of the way from Γ to X: -0.67 -0.62 -0.59 -0.42 -0.33 -0.22 -0.10 -0.02 0.74 0.84 0.88 1.04 2.94 3.12 3.40 3.43
0.6 of the way from Γ to X: -0.56 -0.53 -0.51 -0.35 -0.34 -0.24 -0.16 -0.01 0.70 0.81 0.89 1.01 2.97 3.08 3.42 3.45
0.8 of the way from Γ to X: -0.55 -0.44 -0.41 -0.33 -0.30 -0.29 -0.21 0.00 0.66 0.80 0.90 0.98 2.94 3.04 3.40 3.46
0.2 of the way from X to S: -0.57 -0.41 -0.37 -0.36 -0.30 -0.26 -0.22 0.00 0.65 0.80 0.90 0.97 2.85 3.05 3.32 3.49
0.4 of the way from X to S: -0.58 -0.41 -0.40 -0.35 -0.28 -0.22 -0.21 -0.01 0.66 0.80 0.90 0.97 2.74 3.07 3.23 3.50
0.6 of the way from X to S: -0.59 -0.44 -0.40 -0.34 -0.26 -0.21 -0.17 -0.01 0.68 0.79 0.90 0.96 2.65 3.05 3.15 3.46
0.8 of the way from X to S: -0.59 -0.47 -0.40 -0.33 -0.25 -0.20 -0.14 -0.01 0.70 0.77 0.90 0.96 2.58 3.02 3.10 3.43
0.2 of the way from S to Y: -0.58 -0.46 -0.44 -0.36 -0.24 -0.19 -0.16 -0.02 0.72 0.78 0.90 0.97 2.61 3.02 3.15 3.46
0.4 of the way from S to Y: -0.56 -0.53 -0.51 -0.36 -0.24 -0.23 -0.15 -0.02 0.75 0.79 0.90 0.98 2.75 3.08 3.31 3.55
0.6 of the way from S to Y: -0.67 -0.63 -0.56 -0.39 -0.29 -0.22 -0.09 -0.03 0.81 0.81 0.91 0.99 2.94 3.15 3.49 3.65
0.8 of the way from S to Y: -0.77 -0.74 -0.67 -0.48 -0.32 -0.18 -0.04 -0.04 0.83 0.87 0.93 0.99 3.09 3.21 3.58 3.63
0.2 of the way from Y to Γ: -0.78 -0.77 -0.76 -0.54 -0.32 -0.17 -0.04 -0.02 0.84 0.90 0.91 1.00 3.12 3.23 3.55 3.60
0.4 of the way from Y to Γ: -0.78 -0.77 -0.76 -0.54 -0.31 -0.18 -0.04 -0.02 0.84 0.87 0.90 1.03 3.04 3.22 3.48 3.52
0.6 of the way from Y to Γ: -0.77 -0.77 -0.75 -0.55 -0.31 -0.20 -0.04 -0.02 0.84 0.85 0.90 1.05 2.95 3.17 3.42 3.46
0.8 of the way from Y to Γ: -0.77 -0.76 -0.75 -0.55 -0.31 -0.21 -0.04 -0.02 0.81 0.86 0.89 1.07 2.88 3.12 3.37 3.41
0.2 of the way from Γ to Z: -0.77 -0.75 -0.75 -0.55 -0.30 -0.21 -0.04 -0.03 0.81 0.87 0.89 1.07 2.88 3.11 3.38 3.40
0.4 of the way from Γ to Z: -0.76 -0.75 -0.72 -0.56 -0.27 -0.20 -0.04 -0.04 0.84 0.88 0.90 1.05 2.94 3.15 3.43 3.46
0.6 of the way from Γ to Z: -0.76 -0.75 -0.69 -0.57 -0.23 -0.17 -0.06 -0.05 0.88 0.89 0.90 1.03 3.03 3.18 3.50 3.51
0.8 of the way from Γ to Z: -0.76 -0.75 -0.66 -0.59 -0.18 -0.14 -0.09 -0.07 0.90 0.91 0.92 1.00 3.11 3.19 3.54 3.59
0.2 of the way from Z to U: -0.74 -0.74 -0.55 -0.55 -0.17 -0.17 -0.08 -0.08 0.89 0.89 0.97 0.97 3.15 3.15 3.56 3.56
0.4 of the way from Z to U: -0.64 -0.64 -0.43 -0.43 -0.23 -0.23 -0.07 -0.07 0.84 0.84 0.97 0.97 3.08 3.08 3.48 3.48
0.6 of the way from Z to U: -0.54 -0.54 -0.40 -0.40 -0.24 -0.24 -0.07 -0.07 0.79 0.79 0.97 0.97 3.00 3.00 3.39 3.39
0.8 of the way from Z to U: -0.51 -0.51 -0.39 -0.39 -0.21 -0.21 -0.08 -0.08 0.75 0.75 0.97 0.97 2.92 2.92 3.31 3.31
0.2 of the way from U to R: -0.51 -0.51 -0.37 -0.37 -0.20 -0.20 -0.08 -0.08 0.74 0.74 0.97 0.97 2.89 2.89 3.28 3.28
0.4 of the way from U to R: -0.48 -0.48 -0.38 -0.38 -0.21 -0.21 -0.07 -0.07 0.75 0.75 0.96 0.96 2.90 2.90 3.31 3.31
0.6 of the way from U to R: -0.45 -0.45 -0.38 -0.38 -0.23 -0.23 -0.06 -0.06 0.75 0.75 0.96 0.96 2.91 2.91 3.33 3.33
0.8 of the way from U to R: -0.41 -0.41 -0.38 -0.38 -0.26 -0.26 -0.06 -0.06 0.75 0.75 0.95 0.95 2.92 2.92 3.36 3.36
0.2 of the way from R to T: -0.43 -0.43 -0.36 -0.36 -0.29 -0.29 -0.05 -0.05 0.77 0.77 0.95 0.95 2.96 2.96 3.40 3.40
0.4 of the way from R to T: -0.53 -0.53 -0.35 -0.35 -0.30 -0.30 -0.04 -0.04 0.80 0.80 0.96 0.96 3.05 3.05 3.48 3.48
0.6 of the way from R to T: -0.65 -0.65 -0.44 -0.44 -0.24 -0.24 -0.04 -0.04 0.84 0.84 0.97 0.97 3.14 3.14 3.56 3.56
0.8 of the way from R to T: -0.74 -0.74 -0.56 -0.56 -0.17 -0.17 -0.04 -0.04 0.88 0.88 0.97 0.97 3.20 3.20 3.63 3.63
0.2 of the way from T to Z: -0.76 -0.76 -0.63 -0.63 -0.14 -0.14 -0.05 -0.05 0.90 0.90 0.97 0.97 3.21 3.21 3.66 3.66
0.4 of the way from T to Z: -0.76 -0.76 -0.63 -0.63 -0.14 -0.14 -0.06 -0.06 0.90 0.90 0.97 0.97 3.19 3.19 3.66 3.66
0.6 of the way from T to Z: -0.76 -0.76 -0.63 -0.63 -0.14 -0.14 -0.08 -0.08 0.90 0.90 0.97 0.97 3.18 3.18 3.63 3.63
0.8 of the way from T to Z: -0.76 -0.76 -0.63 -0.63 -0.14 -0.14 -0.10 -0.10 0.91 0.91 0.96 0.96 3.17 3.17 3.60 3.60
0.2 of the way from X to U: -0.57 -0.41 -0.37 -0.35 -0.31 -0.26 -0.21 0.00 0.65 0.80 0.91 0.97 2.91 3.00 3.37 3.42
0.4 of the way from X to U: -0.57 -0.40 -0.39 -0.36 -0.28 -0.22 -0.19 -0.01 0.67 0.79 0.92 0.97 2.90 2.97 3.34 3.37
0.6 of the way from X to U: -0.57 -0.44 -0.39 -0.36 -0.24 -0.20 -0.16 -0.02 0.69 0.78 0.94 0.97 2.88 2.94 3.30 3.32
0.8 of the way from X to U: -0.55 -0.48 -0.38 -0.37 -0.21 -0.19 -0.12 -0.04 0.72 0.76 0.96 0.97 2.88 2.90 3.28 3.29
0.2 of the way from Y to T: -0.77 -0.77 -0.76 -0.54 -0.31 -0.16 -0.04 -0.03 0.84 0.90 0.94 0.98 3.15 3.24 3.60 3.66
0.4 of the way from Y to T: -0.77 -0.76 -0.75 -0.55 -0.28 -0.14 -0.04 -0.03 0.85 0.91 0.94 0.98 3.16 3.23 3.62 3.66
0.6 of the way from Y to T: -0.77 -0.76 -0.71 -0.57 -0.24 -0.10 -0.07 -0.03 0.86 0.91 0.95 0.98 3.17 3.23 3.63 3.66
0.8 of the way from Y to T: -0.77 -0.76 -0.67 -0.59 -0.20 -0.10 -0.07 -0.03 0.88 0.90 0.96 0.98 3.19 3.23 3.65 3.66
0.2 of the way from S to R: -0.58 -0.47 -0.40 -0.33 -0.24 -0.19 -0.14 -0.01 0.71 0.77 0.90 0.96 2.58 3.01 3.10 3.43
0.4 of the way from S to R: -0.54 -0.46 -0.40 -0.34 -0.25 -0.17 -0.16 -0.01 0.72 0.77 0.91 0.96 2.64 3.02 3.15 3.45
0.6 of the way from S to R: -0.48 -0.43 -0.40 -0.36 -0.26 -0.21 -0.13 -0.02 0.73 0.76 0.93 0.96 2.73 3.02 3.22 3.45
0.8 of the way from S to R: -0.42 -0.40 -0.39 -0.37 -0.27 -0.25 -0.09 -0.03 0.75 0.76 0.94 0.96 2.84 2.99 3.30 3.43
The bands nearest the valence top, in eV from it, for the down spin:
Γ: -1.65 -1.61 -1.50 -1.34 -1.25 -1.19 -1.18 -1.12 2.16 2.20 2.24 2.41 2.53 2.65 3.21 3.21
X: -1.68 -1.64 -1.45 -1.44 -1.39 -1.29 -1.29 -0.88 2.05 2.23 2.23 2.36 2.90 3.00 3.07 3.09
S: -1.71 -1.66 -1.44 -1.44 -1.33 -1.32 -1.25 -0.91 2.13 2.13 2.15 2.38 2.85 3.05 3.06 3.11
Y: -1.71 -1.71 -1.47 -1.34 -1.33 -1.30 -1.24 -1.10 2.17 2.19 2.31 2.42 2.56 2.61 3.23 3.23
Z: -1.68 -1.68 -1.56 -1.56 -1.37 -1.37 -1.17 -1.17 2.21 2.21 2.37 2.37 2.58 2.58 3.24 3.24
U: -1.61 -1.61 -1.54 -1.54 -1.36 -1.36 -1.28 -1.28 2.14 2.14 2.31 2.31 2.97 2.97 3.05 3.05
R: -1.62 -1.62 -1.52 -1.52 -1.33 -1.33 -1.30 -1.30 2.15 2.15 2.27 2.27 3.04 3.04 3.05 3.05
T: -1.61 -1.61 -1.57 -1.57 -1.24 -1.24 -1.16 -1.16 2.20 2.20 2.37 2.37 2.59 2.59 3.25 3.25
0.2 of the way from Γ to X: -1.62 -1.56 -1.46 -1.37 -1.27 -1.20 -1.20 -1.19 2.15 2.17 2.25 2.45 2.54 2.71 3.15 3.20
0.4 of the way from Γ to X: -1.55 -1.52 -1.44 -1.42 -1.38 -1.34 -1.21 -1.12 2.12 2.14 2.25 2.46 2.63 2.84 3.09 3.17
0.6 of the way from Γ to X: -1.68 -1.54 -1.47 -1.41 -1.38 -1.32 -1.27 -1.00 2.08 2.16 2.24 2.43 2.77 2.97 3.03 3.13
0.8 of the way from Γ to X: -1.67 -1.62 -1.45 -1.42 -1.37 -1.31 -1.30 -0.91 2.06 2.20 2.23 2.38 2.87 3.00 3.06 3.09
0.2 of the way from X to S: -1.70 -1.63 -1.49 -1.42 -1.37 -1.29 -1.29 -0.88 2.05 2.21 2.22 2.36 2.90 3.00 3.08 3.09
0.4 of the way from X to S: -1.73 -1.61 -1.54 -1.41 -1.33 -1.30 -1.30 -0.89 2.06 2.19 2.21 2.37 2.88 3.01 3.08 3.09
0.6 of the way from X to S: -1.71 -1.61 -1.54 -1.41 -1.31 -1.31 -1.29 -0.90 2.08 2.16 2.19 2.38 2.87 3.02 3.08 3.10
0.8 of the way from X to S: -1.71 -1.65 -1.47 -1.43 -1.33 -1.32 -1.26 -0.91 2.11 2.14 2.17 2.38 2.86 3.04 3.07 3.11
0.2 of the way from S to Y: -1.70 -1.67 -1.46 -1.45 -1.34 -1.34 -1.26 -0.92 2.10 2.14 2.18 2.39 2.85 3.03 3.03 3.12
0.4 of the way from S to Y: -1.66 -1.63 -1.50 -1.49 -1.36 -1.36 -1.27 -0.97 2.08 2.14 2.23 2.41 2.82 2.93 3.01 3.17
0.6 of the way from S to Y: -1.60 -1.57 -1.47 -1.44 -1.41 -1.33 -1.29 -1.06 2.10 2.15 2.28 2.43 2.71 2.80 3.05 3.22
0.8 of the way from S to Y: -1.69 -1.65 -1.45 -1.42 -1.33 -1.29 -1.21 -1.15 2.14 2.17 2.30 2.43 2.60 2.67 3.14 3.24
0.2 of the way from Y to Γ: -1.71 -1.68 -1.48 -1.35 -1.34 -1.30 -1.23 -1.10 2.17 2.19 2.30 2.42 2.56 2.62 3.23 3.23
0.4 of the way from Y to Γ: -1.69 -1.59 -1.52 -1.36 -1.35 -1.29 -1.20 -1.11 2.17 2.20 2.28 2.42 2.54 2.63 3.22 3.23
0.6 of the way from Y to Γ: -1.67 -1.57 -1.51 -1.35 -1.32 -1.27 -1.19 -1.12 2.16 2.20 2.26 2.42 2.53 2.64 3.22 3.23
0.8 of the way from Y to Γ: -1.65 -1.60 -1.50 -1.34 -1.25 -1.23 -1.18 -1.12 2.16 2.20 2.24 2.42 2.53 2.65 3.21 3.21
0.2 of the way from Γ to Z: -1.64 -1.63 -1.51 -1.37 -1.27 -1.20 -1.18 -1.13 2.17 2.21 2.25 2.42 2.53 2.65 3.21 3.22
0.4 of the way from Γ to Z: -1.67 -1.62 -1.55 -1.47 -1.31 -1.24 -1.17 -1.14 2.17 2.21 2.27 2.42 2.53 2.64 3.21 3.24
0.6 of the way from Γ to Z: -1.69 -1.59 -1.59 -1.57 -1.35 -1.28 -1.17 -1.15 2.19 2.21 2.30 2.42 2.55 2.62 3.21 3.26
0.8 of the way from Γ to Z: -1.68 -1.67 -1.57 -1.56 -1.38 -1.33 -1.17 -1.17 2.20 2.21 2.33 2.40 2.56 2.60 3.23 3.26
0.2 of the way from Z to U: -1.72 -1.72 -1.57 -1.57 -1.35 -1.35 -1.21 -1.21 2.18 2.18 2.37 2.37 2.64 2.64 3.21 3.21
0.4 of the way from Z to U: -1.75 -1.75 -1.63 -1.63 -1.31 -1.31 -1.27 -1.27 2.15 2.15 2.36 2.36 2.76 2.76 3.14 3.14
0.6 of the way from Z to U: -1.72 -1.72 -1.62 -1.62 -1.32 -1.32 -1.27 -1.27 2.14 2.14 2.34 2.34 2.88 2.88 3.08 3.08
0.8 of the way from Z to U: -1.64 -1.64 -1.57 -1.57 -1.35 -1.35 -1.27 -1.27 2.14 2.14 2.32 2.32 2.96 2.96 3.05 3.05
0.2 of the way from U to R: -1.62 -1.62 -1.53 -1.53 -1.36 -1.36 -1.28 -1.28 2.14 2.14 2.30 2.30 2.97 2.97 3.05 3.05
0.4 of the way from U to R: -1.65 -1.65 -1.53 -1.53 -1.35 -1.35 -1.29 -1.29 2.15 2.15 2.30 2.30 2.99 2.99 3.05 3.05
0.6 of the way from U to R: -1.66 -1.66 -1.53 -1.53 -1.35 -1.35 -1.29 -1.29 2.15 2.15 2.29 2.29 3.01 3.01 3.05 3.05
0.8 of the way from U to R: -1.63 -1.63 -1.52 -1.52 -1.34 -1.34 -1.29 -1.29 2.15 2.15 2.28 2.28 3.03 3.03 3.05 3.05
0.2 of the way from R to T: -1.67 -1.67 -1.50 -1.50 -1.36 -1.36 -1.27 -1.27 2.14 2.14 2.29 2.29 3.00 3.00 3.06 3.06
0.4 of the way from R to T: -1.67 -1.67 -1.51 -1.51 -1.39 -1.39 -1.22 -1.22 2.13 2.13 2.33 2.33 2.90 2.90 3.11 3.11
0.6 of the way from R to T: -1.59 -1.59 -1.54 -1.54 -1.36 -1.36 -1.20 -1.20 2.14 2.14 2.36 2.36 2.77 2.77 3.17 3.17
0.8 of the way from R to T: -1.62 -1.62 -1.55 -1.55 -1.26 -1.26 -1.19 -1.19 2.17 2.17 2.38 2.38 2.64 2.64 3.23 3.23
0.2 of the way from T to Z: -1.62 -1.62 -1.57 -1.57 -1.25 -1.25 -1.16 -1.16 2.20 2.20 2.37 2.37 2.59 2.59 3.25 3.25
0.4 of the way from T to Z: -1.63 -1.63 -1.57 -1.57 -1.28 -1.28 -1.17 -1.17 2.20 2.20 2.37 2.37 2.59 2.59 3.25 3.25
0.6 of the way from T to Z: -1.65 -1.65 -1.57 -1.57 -1.32 -1.32 -1.17 -1.17 2.20 2.20 2.37 2.37 2.59 2.59 3.25 3.25
0.8 of the way from T to Z: -1.67 -1.67 -1.56 -1.56 -1.35 -1.35 -1.17 -1.17 2.21 2.21 2.37 2.37 2.58 2.58 3.24 3.24
0.2 of the way from X to U: -1.68 -1.65 -1.45 -1.44 -1.39 -1.30 -1.30 -0.90 2.06 2.22 2.23 2.35 2.91 3.00 3.06 3.09
0.4 of the way from X to U: -1.69 -1.69 -1.46 -1.45 -1.38 -1.32 -1.31 -0.97 2.07 2.21 2.24 2.35 2.91 3.01 3.05 3.08
0.6 of the way from X to U: -1.74 -1.68 -1.48 -1.47 -1.37 -1.34 -1.33 -1.07 2.09 2.19 2.26 2.34 2.92 3.02 3.02 3.07
0.8 of the way from X to U: -1.66 -1.65 -1.52 -1.49 -1.36 -1.35 -1.34 -1.18 2.12 2.17 2.29 2.32 2.94 3.00 3.04 3.06
0.2 of the way from Y to T: -1.70 -1.70 -1.50 -1.36 -1.33 -1.29 -1.23 -1.10 2.17 2.19 2.31 2.41 2.57 2.61 3.23 3.24
0.4 of the way from Y to T: -1.68 -1.63 -1.57 -1.41 -1.32 -1.26 -1.22 -1.10 2.18 2.19 2.32 2.41 2.58 2.61 3.23 3.25
0.6 of the way from Y to T: -1.65 -1.64 -1.56 -1.48 -1.30 -1.24 -1.20 -1.11 2.18 2.20 2.34 2.40 2.58 2.60 3.24 3.26
0.8 of the way from Y to T: -1.65 -1.61 -1.55 -1.54 -1.27 -1.23 -1.18 -1.13 2.19 2.20 2.36 2.39 2.59 2.60 3.25 3.26
0.2 of the way from S to R: -1.71 -1.65 -1.46 -1.45 -1.34 -1.31 -1.25 -0.93 2.13 2.14 2.15 2.38 2.86 3.05 3.06 3.11
0.4 of the way from S to R: -1.70 -1.63 -1.51 -1.47 -1.34 -1.31 -1.27 -1.00 2.13 2.15 2.16 2.36 2.89 3.05 3.06 3.11
0.6 of the way from S to R: -1.68 -1.60 -1.55 -1.49 -1.35 -1.31 -1.30 -1.10 2.14 2.15 2.20 2.34 2.94 3.05 3.06 3.10
0.8 of the way from S to R: -1.65 -1.59 -1.56 -1.51 -1.34 -1.32 -1.32 -1.21 2.15 2.15 2.23 2.31 2.99 3.05 3.06 3.08
The density of states per eV and atom, smeared by 0.1 eV, against the energy in eV from the valence top. An orbital's share counts only what lies in the atoms' spheres. Energies with no states are left out. Columns: total, O p, Cr d, In s, In p, Er p, Er d, up, down.
-7.0: 0.02 0.01 0.00 0.00 0.00 0.00 0.00 0.02 0.00
-6.8: 0.09 0.04 0.01 0.02 0.00 0.00 0.00 0.08 0.01
-6.6: 0.21 0.09 0.02 0.04 0.00 0.00 0.00 0.14 0.06
-6.4: 0.27 0.12 0.02 0.06 0.00 0.00 0.01 0.11 0.15
-6.2: 0.27 0.12 0.02 0.05 0.00 0.00 0.01 0.13 0.14
-6.0: 0.26 0.12 0.01 0.05 0.00 0.00 0.01 0.10 0.16
-5.8: 0.24 0.11 0.02 0.03 0.00 0.00 0.01 0.15 0.09
-5.6: 0.32 0.15 0.04 0.01 0.01 0.00 0.01 0.24 0.08
-5.4: 0.50 0.25 0.05 0.01 0.02 0.01 0.02 0.27 0.24
-5.2: 0.66 0.33 0.07 0.01 0.02 0.01 0.02 0.38 0.28
-5.0: 0.73 0.37 0.08 0.01 0.02 0.01 0.03 0.35 0.38
-4.8: 0.77 0.40 0.08 0.01 0.02 0.02 0.03 0.38 0.39
-4.6: 0.79 0.42 0.08 0.01 0.02 0.02 0.03 0.40 0.39
-4.4: 0.84 0.45 0.09 0.01 0.02 0.02 0.03 0.43 0.41
-4.2: 0.79 0.43 0.10 0.01 0.01 0.02 0.03 0.37 0.42
-4.0: 0.71 0.39 0.08 0.01 0.01 0.02 0.03 0.34 0.37
-3.8: 0.62 0.36 0.06 0.01 0.01 0.02 0.03 0.26 0.37
-3.6: 0.64 0.37 0.04 0.01 0.02 0.02 0.03 0.31 0.33
-3.4: 0.71 0.42 0.04 0.01 0.02 0.02 0.03 0.34 0.36
-3.2: 0.81 0.50 0.04 0.01 0.02 0.02 0.04 0.42 0.40
-3.0: 0.89 0.55 0.05 0.00 0.02 0.03 0.05 0.45 0.44
-2.8: 0.84 0.53 0.04 0.00 0.01 0.03 0.04 0.41 0.43
-2.6: 0.89 0.57 0.04 0.00 0.01 0.03 0.04 0.44 0.45
-2.4: 1.02 0.68 0.04 0.00 0.01 0.04 0.04 0.53 0.49
-2.2: 1.04 0.71 0.04 0.00 0.01 0.04 0.04 0.49 0.55
-2.0: 0.79 0.54 0.03 0.00 0.01 0.03 0.03 0.41 0.38
-1.8: 0.82 0.58 0.03 0.00 0.01 0.03 0.02 0.41 0.41
-1.6: 0.79 0.57 0.02 0.00 0.01 0.03 0.02 0.35 0.44
-1.4: 0.74 0.54 0.02 0.00 0.00 0.02 0.02 0.33 0.41
-1.2: 0.57 0.42 0.01 0.00 0.00 0.02 0.01 0.28 0.28
-1.0: 0.12 0.09 0.01 0.00 0.00 0.00 0.00 0.05 0.07
-0.8: 0.11 0.02 0.07 0.00 0.00 0.00 0.00 0.10 0.01
-0.6: 0.26 0.06 0.17 0.00 0.00 0.00 0.00 0.26 0.00
-0.4: 0.32 0.08 0.19 0.00 0.00 0.00 0.00 0.32 0.00
-0.2: 0.35 0.09 0.21 0.00 0.00 0.01 0.00 0.35 0.00
0.0: 0.22 0.06 0.13 0.00 0.00 0.01 0.00 0.22 0.00
0.2: 0.01 0.00 0.01 0.00 0.00 0.00 0.00 0.01 0.00
0.6: 0.05 0.01 0.03 0.00 0.00 0.00 0.00 0.05 0.00
0.8: 0.29 0.06 0.19 0.00 0.00 0.00 0.00 0.29 0.00
1.0: 0.26 0.06 0.17 0.00 0.00 0.00 0.00 0.26 0.00
1.2: 0.02 0.00 0.01 0.00 0.00 0.00 0.00 0.02 0.00
2.0: 0.10 0.01 0.07 0.00 0.00 0.00 0.00 0.00 0.10
2.2: 0.32 0.04 0.24 0.00 0.00 0.00 0.00 0.00 0.32
2.4: 0.20 0.02 0.15 0.00 0.00 0.00 0.00 0.00 0.20
2.6: 0.10 0.01 0.07 0.00 0.00 0.00 0.00 0.01 0.09
2.8: 0.18 0.02 0.13 0.00 0.00 0.00 0.00 0.05 0.13
3.0: 0.36 0.04 0.25 0.01 0.00 0.00 0.01 0.15 0.21
3.2: 0.52 0.05 0.38 0.01 0.00 0.00 0.01 0.14 0.38
3.4: 0.55 0.06 0.39 0.01 0.00 0.00 0.01 0.17 0.38
3.6: 0.28 0.05 0.17 0.01 0.00 0.00 0.01 0.20 0.08
3.8: 0.29 0.06 0.15 0.02 0.00 0.00 0.01 0.19 0.10
4.0: 0.37 0.07 0.20 0.02 0.00 0.00 0.01 0.22 0.15
4.2: 0.38 0.07 0.21 0.02 0.00 0.00 0.01 0.18 0.21
4.4: 0.26 0.05 0.13 0.02 0.00 0.00 0.01 0.07 0.19
4.6: 0.26 0.06 0.10 0.04 0.00 0.01 0.01 0.07 0.18
4.8: 0.39 0.08 0.16 0.04 0.01 0.01 0.02 0.08 0.31
5.0: 0.32 0.07 0.15 0.03 0.01 0.00 0.02 0.05 0.27
5.2: 0.21 0.04 0.06 0.03 0.00 0.00 0.03 0.07 0.14
5.4: 0.24 0.04 0.02 0.05 0.01 0.00 0.08 0.14 0.11
5.6: 0.39 0.06 0.02 0.06 0.01 0.01 0.15 0.19 0.19
5.8: 0.32 0.05 0.02 0.03 0.01 0.01 0.15 0.14 0.18
6.0: 0.34 0.04 0.01 0.02 0.01 0.01 0.20 0.18 0.16
6.2: 0.41 0.05 0.02 0.02 0.01 0.02 0.23 0.20 0.21
6.4: 0.35 0.05 0.01 0.02 0.01 0.02 0.18 0.17 0.18
6.6: 0.40 0.06 0.01 0.03 0.01 0.02 0.20 0.20 0.20
6.8: 0.38 0.06 0.01 0.03 0.01 0.02 0.17 0.20 0.18
7.0: 0.36 0.05 0.01 0.03 0.02 0.01 0.15 0.17 0.20
7.2: 0.20 0.03 0.00 0.01 0.01 0.01 0.08 0.10 0.10
7.4: 0.24 0.03 0.00 0.01 0.01 0.01 0.11 0.12 0.12
7.6: 0.31 0.04 0.00 0.01 0.01 0.01 0.16 0.16 0.15
7.8: 0.39 0.05 0.00 0.01 0.02 0.01 0.20 0.20 0.19
8.0: 0.39 0.05 0.00 0.01 0.02 0.01 0.18 0.19 0.20
8.2: 0.43 0.06 0.01 0.02 0.03 0.01 0.19 0.23 0.20
8.4: 0.45 0.06 0.01 0.01 0.03 0.02 0.20 0.22 0.23
8.6: 0.44 0.06 0.01 0.01 0.03 0.02 0.20 0.22 0.22
8.8: 0.46 0.06 0.00 0.01 0.04 0.02 0.18 0.23 0.23
9.0: 0.32 0.05 0.00 0.01 0.03 0.02 0.12 0.15 0.17
9.2: 0.27 0.03 0.00 0.01 0.03 0.01 0.11 0.14 0.13
9.4: 0.37 0.05 0.00 0.01 0.04 0.01 0.15 0.18 0.18
9.6: 0.32 0.05 0.00 0.01 0.03 0.01 0.11 0.16 0.16
9.8: 0.37 0.05 0.00 0.01 0.03 0.01 0.15 0.19 0.18
10.0: 0.37 0.05 0.00 0.01 0.03 0.01 0.15 0.18 0.19
10.2: 0.41 0.06 0.00 0.01 0.05 0.01 0.14 0.21 0.20
10.4: 0.37 0.06 0.00 0.01 0.03 0.01 0.14 0.17 0.20
10.6: 0.32 0.05 0.00 0.01 0.03 0.01 0.11 0.17 0.14
10.8: 0.26 0.04 0.00 0.01 0.03 0.02 0.07 0.12 0.15
11.0: 0.18 0.03 0.00 0.01 0.03 0.01 0.02 0.10 0.08
11.2: 0.28 0.04 0.00 0.01 0.05 0.02 0.03 0.15 0.13
11.4: 0.33 0.05 0.00 0.01 0.06 0.02 0.03 0.17 0.16
11.6: 0.40 0.06 0.00 0.00 0.08 0.02 0.04 0.20 0.19
11.8: 0.27 0.04 0.00 0.00 0.05 0.02 0.03 0.11 0.16
12.0: 0.21 0.03 0.00 0.00 0.04 0.02 0.02 0.12 0.09
12.2: 0.27 0.04 0.00 0.00 0.04 0.03 0.02 0.14 0.13
12.4: 0.24 0.03 0.00 0.01 0.03 0.03 0.02 0.12 0.12
12.6: 0.28 0.04 0.00 0.01 0.03 0.03 0.02 0.15 0.13
12.8: 0.22 0.03 0.00 0.01 0.02 0.03 0.01 0.11 0.11
13.0: 0.29 0.04 0.00 0.01 0.03 0.04 0.02 0.16 0.12
13.2: 0.31 0.04 0.00 0.01 0.03 0.04 0.02 0.14 0.17
13.4: 0.34 0.04 0.00 0.00 0.03 0.05 0.02 0.19 0.15
13.6: 0.40 0.05 0.00 0.00 0.04 0.05 0.02 0.20 0.20
13.8: 0.28 0.03 0.00 0.00 0.03 0.03 0.01 0.11 0.17
14.0: 0.28 0.04 0.00 0.00 0.03 0.03 0.02 0.15 0.13

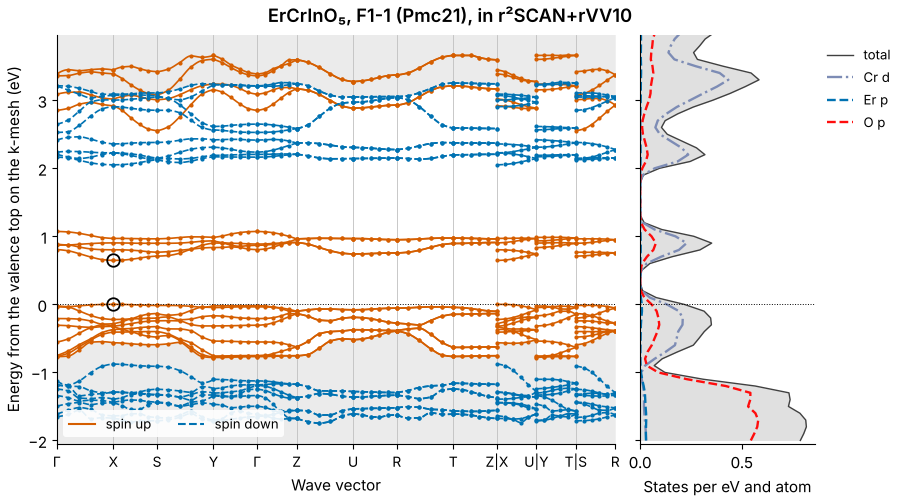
Bands and density of states of F1-1, in its cell of 32 atoms. The gap is 0.65 eV and direct. The valence top lies at X with most weight on Cr d, and the conduction bottom at X with most on Cr d. Dots are calculated levels and lines join them in order of energy; only 16 bands round the valence top were kept for each spin, and any others lie in the grey areas. Rings mark the band edges.

F1-4, an ordering of polymorph F1, has 64 atoms in the cell that was calculated.
Its relaxation, from the learned potential's structure, with the volume in Å³/atom, the pressure in GPa, the largest force in eV/Å and the energy in meV/atom above the last step's:
11.655 +3.15 4.023 +56.70
11.733 +2.21 3.346 +23.42
11.786 +1.57 1.977 +8.82
11.810 +1.15 1.383 +4.59
11.864 +0.40 0.626 +1.37
11.885 +0.23 0.270 +0.28
11.904 +0.01 0.279 +0.51
11.898 -0.19 0.250 +0.44
11.896 -0.09 0.072 +0.09
11.896 -0.09 0.071 +0.09
11.893 -0.05 0.045 +0.01
11.891 +0.05 0.011 0.00
Relaxed:
P1; a 9.681, b 9.682, c 10.263, α 110.3, β 110.5, γ 105.1
Er 0.155 0.512 0.167
Er 0.640 0.709 0.851
Er 0.959 0.886 0.346
Er 0.260 0.904 0.666
Er 0.747 0.100 0.846
Er 0.655 0.009 0.164
Er 0.141 0.212 0.850
Er 0.759 0.404 0.661
Cr 0.021 0.736 0.011
Cr 0.774 0.492 0.011
Cr 0.486 0.774 0.515
Cr 0.242 0.527 0.516
Cr 0.521 0.240 0.016
Cr 0.276 0.993 0.015
Cr 0.989 0.271 0.513
Cr 0.743 0.026 0.513
In 0.024 0.136 0.158
In 0.247 0.595 0.844
In 0.883 0.770 0.652
In 0.842 0.496 0.340
In 0.519 0.635 0.157
In 0.385 0.268 0.653
In 0.344 0.997 0.340
In 0.459 0.397 0.357
O 0.851 0.725 0.078
O 0.154 0.763 0.920
O 0.115 0.968 0.815
O 0.426 0.006 0.931
O 0.252 0.676 0.431
O 0.477 0.609 0.586
O 0.259 0.682 0.685
O 0.220 0.366 0.317
O 0.930 0.510 0.181
O 0.640 0.488 0.127
O 0.168 0.751 0.183
O 0.346 0.199 0.815
O 0.448 0.596 0.315
O 0.497 0.921 0.683
O 0.015 0.406 0.420
O 0.238 0.390 0.628
O 0.765 0.979 0.995
O 0.978 0.756 0.490
O 0.507 0.728 0.991
O 0.234 0.012 0.491
O 0.362 0.230 0.092
O 0.649 0.268 0.915
O 0.614 0.464 0.807
O 0.925 0.503 0.928
O 0.755 0.176 0.428
O 0.977 0.106 0.584
O 0.755 0.182 0.677
O 0.718 0.865 0.314
O 0.430 0.001 0.178
O 0.139 0.985 0.125
O 0.680 0.248 0.175
O 0.845 0.694 0.808
O 0.952 0.097 0.316
O 0.001 0.423 0.681
O 0.513 0.903 0.418
O 0.738 0.894 0.630
O 0.261 0.485 0.993
O 0.476 0.257 0.482
O 0.016 0.233 0.996
O 0.725 0.508 0.482
Er has 6 or 8 O at 2.13–2.62 Å; Cr has 6 O at 1.76–2.05 Å; In has 5 or 6 O at 2.07–2.44 Å.
By those neighbours, the Er polyhedra share corners and edges with one another and form a three-dimensional network; the Cr polyhedra share edges with one another and form chains; the In polyhedra share corners and edges with one another and form chains. All the bonds between cations and anions together form a three-dimensional network.

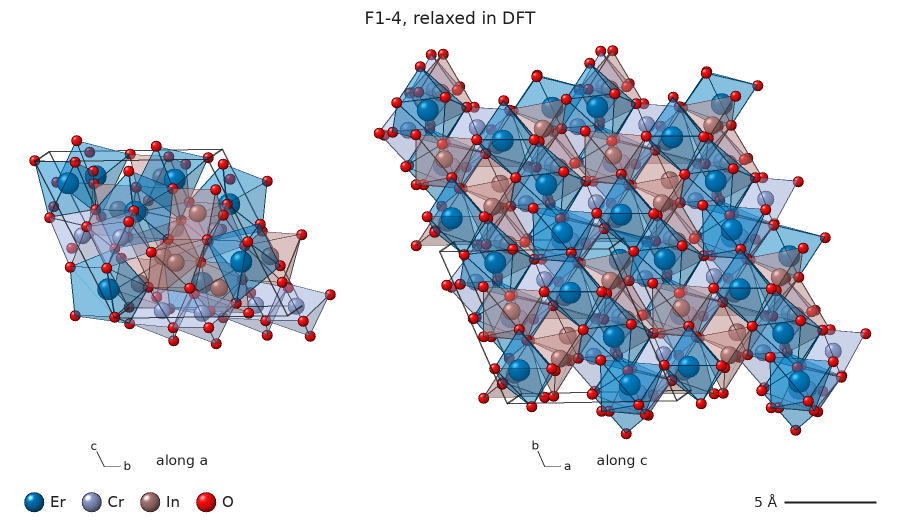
F1-4, relaxed in DFT, seen along a (left) and along c (right), with its conventional cell outlined. Polyhedra are drawn round Er, Cr and In.

Volume 11.89 Å³/atom. Energy +7.4 meV/atom above DFT's lowest, where the learned potential had +8.9 above its own lowest of these.
On the final k-mesh, 3×3×3, the largest force is 0.009 eV/Å.
The gap is 0.63 eV, and the smallest direct one 0.64 eV.
The valence top lies at k = (-0.333, -0.333, 0.333) in the calculated cell's axes in the up spin, and is 65% Cr d, 25% O p and 6% Er p. Its inverse masses along x, y and z are 0.07, 0.05 and 0.02 per electron mass.
The conduction bottom lies at k = (0.333, -0.333, 0.333) in the calculated cell's axes in the up spin, and is 74% Cr d and 19% O p. Its inverse masses along x, y and z are 0.22, 0.27 and 0.18 per electron mass.
The net moment's size is 16.00 μB for the 64 atoms, with O -0.09 to 0.06 and Cr 1.91 to 1.93 in the atoms' spheres.
The relaxation and the bands in r²SCAN+rVV10 took 26948 s on 16 CPU cores (AMD EPYC), not counting earlier runs of it.
The density of states per eV and atom, smeared by 0.1 eV, against the energy in eV from the valence top. An orbital's share counts only what lies in the atoms' spheres. Energies with no states are left out. Columns: total, O p, Cr d, In s, Er d, up, down.
-7.0: 0.02 0.01 0.00 0.00 0.00 0.02 0.00
-6.8: 0.10 0.04 0.01 0.02 0.00 0.09 0.01
-6.6: 0.24 0.10 0.02 0.05 0.01 0.14 0.10
-6.4: 0.27 0.12 0.02 0.06 0.01 0.12 0.15
-6.2: 0.24 0.11 0.01 0.05 0.01 0.12 0.12
-6.0: 0.24 0.11 0.02 0.04 0.01 0.12 0.12
-5.8: 0.25 0.12 0.02 0.03 0.01 0.14 0.11
-5.6: 0.36 0.17 0.04 0.01 0.01 0.27 0.09
-5.4: 0.54 0.26 0.06 0.01 0.02 0.30 0.24
-5.2: 0.68 0.34 0.08 0.01 0.03 0.36 0.32
-5.0: 0.74 0.38 0.08 0.01 0.03 0.36 0.37
-4.8: 0.79 0.41 0.08 0.01 0.03 0.39 0.39
-4.6: 0.82 0.43 0.09 0.01 0.04 0.41 0.40
-4.4: 0.84 0.45 0.10 0.01 0.03 0.42 0.42
-4.2: 0.79 0.44 0.09 0.01 0.03 0.37 0.42
-4.0: 0.69 0.39 0.07 0.01 0.03 0.30 0.40
-3.8: 0.62 0.36 0.05 0.01 0.03 0.28 0.34
-3.6: 0.66 0.39 0.04 0.01 0.03 0.32 0.34
-3.4: 0.75 0.45 0.04 0.01 0.04 0.37 0.37
-3.2: 0.81 0.50 0.04 0.01 0.04 0.41 0.40
-3.0: 0.87 0.54 0.05 0.00 0.04 0.43 0.44
-2.8: 0.87 0.55 0.04 0.00 0.04 0.44 0.43
-2.6: 0.93 0.60 0.04 0.00 0.04 0.46 0.47
-2.4: 0.96 0.64 0.04 0.00 0.04 0.47 0.49
-2.2: 0.93 0.64 0.03 0.00 0.03 0.46 0.48
-2.0: 0.86 0.60 0.03 0.00 0.03 0.44 0.42
-1.8: 0.84 0.59 0.03 0.00 0.02 0.41 0.43
-1.6: 0.78 0.57 0.02 0.00 0.02 0.36 0.42
-1.4: 0.72 0.53 0.02 0.00 0.02 0.32 0.40
-1.2: 0.47 0.35 0.01 0.00 0.01 0.23 0.24
-1.0: 0.09 0.06 0.01 0.00 0.00 0.04 0.05
-0.8: 0.12 0.02 0.09 0.00 0.00 0.12 0.00
-0.6: 0.25 0.06 0.16 0.00 0.00 0.25 0.00
-0.4: 0.33 0.09 0.20 0.00 0.00 0.33 0.00
-0.2: 0.34 0.09 0.21 0.00 0.01 0.34 0.00
0.0: 0.18 0.05 0.11 0.00 0.00 0.18 0.00
0.2: 0.01 0.00 0.01 0.00 0.00 0.01 0.00
0.6: 0.07 0.01 0.05 0.00 0.00 0.07 0.00
0.8: 0.31 0.07 0.20 0.00 0.00 0.31 0.00
1.0: 0.23 0.05 0.15 0.00 0.00 0.23 0.00
1.2: 0.01 0.00 0.01 0.00 0.00 0.01 0.00
2.0: 0.13 0.01 0.10 0.00 0.00 0.00 0.13
2.2: 0.31 0.04 0.23 0.00 0.00 0.00 0.31
2.4: 0.18 0.02 0.13 0.00 0.00 0.00 0.18
2.6: 0.12 0.01 0.09 0.00 0.00 0.02 0.11
2.8: 0.19 0.02 0.13 0.01 0.00 0.07 0.12
3.0: 0.39 0.05 0.26 0.02 0.01 0.16 0.23
3.2: 0.58 0.06 0.41 0.02 0.01 0.16 0.42
3.4: 0.55 0.07 0.37 0.02 0.01 0.19 0.36
3.6: 0.30 0.06 0.16 0.02 0.01 0.20 0.10
3.8: 0.28 0.06 0.15 0.01 0.01 0.18 0.10
4.0: 0.39 0.08 0.22 0.02 0.01 0.22 0.17
4.2: 0.35 0.07 0.20 0.02 0.01 0.14 0.21
4.4: 0.24 0.05 0.10 0.03 0.01 0.08 0.16
4.6: 0.28 0.06 0.12 0.03 0.01 0.05 0.23
4.8: 0.34 0.07 0.16 0.03 0.02 0.06 0.28
5.0: 0.29 0.06 0.13 0.03 0.02 0.06 0.24
5.2: 0.23 0.05 0.05 0.05 0.03 0.10 0.13
5.4: 0.25 0.05 0.02 0.06 0.07 0.12 0.13
5.6: 0.36 0.06 0.02 0.06 0.15 0.19 0.18
5.8: 0.38 0.06 0.02 0.04 0.18 0.18 0.20
6.0: 0.33 0.04 0.01 0.03 0.17 0.16 0.18
6.2: 0.29 0.04 0.01 0.02 0.15 0.14 0.16
6.4: 0.36 0.05 0.01 0.02 0.18 0.18 0.17
6.6: 0.38 0.06 0.01 0.02 0.19 0.18 0.19
6.8: 0.35 0.05 0.01 0.02 0.16 0.17 0.17
7.0: 0.28 0.04 0.00 0.01 0.13 0.14 0.14
7.2: 0.28 0.03 0.00 0.01 0.14 0.14 0.14
7.4: 0.29 0.03 0.00 0.01 0.14 0.15 0.14
7.6: 0.34 0.04 0.00 0.01 0.18 0.17 0.17
7.8: 0.37 0.04 0.00 0.01 0.20 0.18 0.19
8.0: 0.33 0.04 0.00 0.01 0.16 0.16 0.17
8.2: 0.31 0.04 0.00 0.01 0.15 0.16 0.15

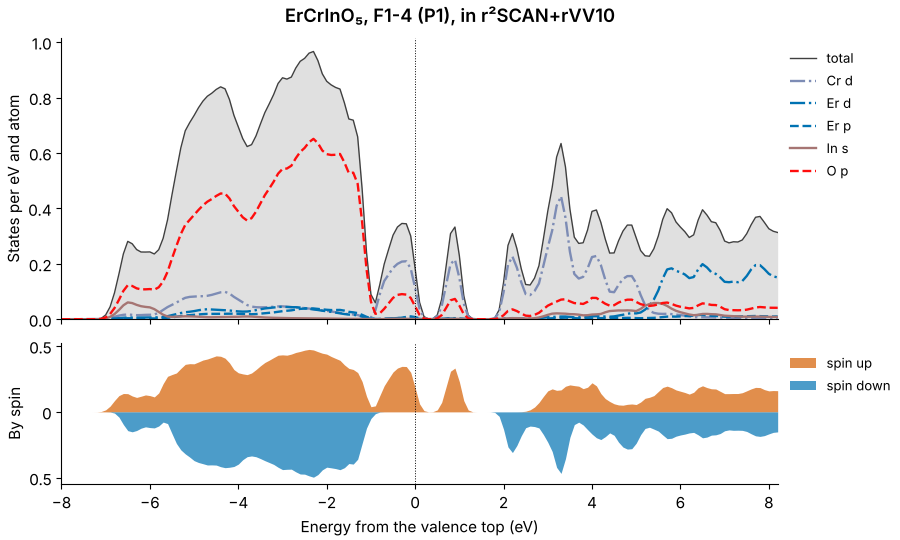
Density of states of F1-4, smeared by 0.1 eV. The gap on the k-mesh is 0.63 eV. The valence top has most weight on Cr d, and the conduction bottom on Cr d. No bands along a path were calculated for this cell of 64 atoms.

F1-SQS, a special quasirandom structure of polymorph F1, has 64 atoms in the cell that was calculated.
Its relaxation, from the learned potential's structure, with the volume in Å³/atom, the pressure in GPa, the largest force in eV/Å and the energy in meV/atom above the last step's:
11.782 +1.39 2.160 +70.88
11.842 +0.99 1.784 +55.80
11.892 +0.64 1.329 +48.27
11.947 +0.80 1.814 +11.21
12.002 -0.20 0.948 +2.96
12.001 -0.34 1.216 +3.73
11.985 -0.11 1.101 +4.37
11.981 -0.01 1.228 +3.40
12.002 -0.32 0.946 +2.96
11.976 +0.13 0.201 +0.19
11.981 +0.07 0.057 +0.06
11.985 -0.27 0.031 0.00
11.965 +0.25 0.047 +0.06
11.974 +0.19 0.010 +0.01
11.979 +0.17 0.004 +0.01
12.001 -0.32 0.014 +0.02
11.987 +0.04 0.005 0.00
Relaxed:
P1; a 9.897, b 9.928, c 10.048, α 109.4, β 110.1, γ 108.0
Er 0.906 0.016 0.923
Er 0.991 0.151 0.642
Er 0.589 0.976 0.068
Er 0.398 0.510 0.913
Er 0.848 0.736 0.584
Er 0.717 0.402 0.117
Er 0.020 0.358 0.377
Er 0.490 0.649 0.643
Cr 0.000 0.005 0.267
Cr 0.747 0.764 0.255
Cr 0.994 0.500 0.741
Cr 0.743 0.245 0.750
Cr 0.488 0.508 0.255
Cr 0.259 0.265 0.267
Cr 0.494 0.996 0.734
Cr 0.238 0.745 0.750
In 0.372 0.232 0.601
In 0.224 0.907 0.132
In 0.517 0.856 0.375
In 0.772 0.625 0.893
In 0.645 0.267 0.416
In 0.269 0.124 0.895
In 0.095 0.482 0.071
In 0.145 0.763 0.413
O 0.762 0.898 0.168
O 0.238 0.104 0.345
O 0.207 0.093 0.070
O 0.478 0.356 0.337
O 0.841 0.265 0.608
O 0.895 0.488 0.886
O 0.587 0.262 0.596
O 0.913 0.225 0.876
O 0.777 0.903 0.449
O 0.506 0.670 0.175
O 0.019 0.165 0.439
O 0.465 0.360 0.058
O 0.149 0.458 0.879
O 0.833 0.518 0.607
O 0.609 0.008 0.624
O 0.629 0.235 0.859
O 0.758 0.750 0.759
O 0.490 0.999 0.248
O 0.507 0.490 0.749
O 0.738 0.253 0.246
O 0.267 0.408 0.171
O 0.724 0.593 0.320
O 0.701 0.593 0.059
O 0.982 0.858 0.339
O 0.339 0.762 0.604
O 0.390 0.987 0.879
O 0.074 0.746 0.588
O 0.414 0.720 0.864
O 0.274 0.416 0.444
O 0.017 0.165 0.183
O 0.544 0.670 0.448
O 0.977 0.861 0.069
O 0.655 0.972 0.882
O 0.330 0.009 0.599
O 0.111 0.510 0.636
O 0.142 0.740 0.875
O 0.256 0.241 0.746
O 0.994 0.500 0.236
O 0.010 0.997 0.757
O 0.245 0.751 0.246
Er has 5 to 7 O at 2.13–2.59 Å (uncounted ones from 2.65); Cr has 6 O at 1.79–2.06 Å; In has 5 or 6 O at 2.08–2.30 Å.
By those neighbours, the Er polyhedra share corners and edges with one another and form a three-dimensional network; the Cr polyhedra share edges with one another and form chains; the In polyhedra share corners and edges with one another and form sheets. All the bonds between cations and anions together form a three-dimensional network.

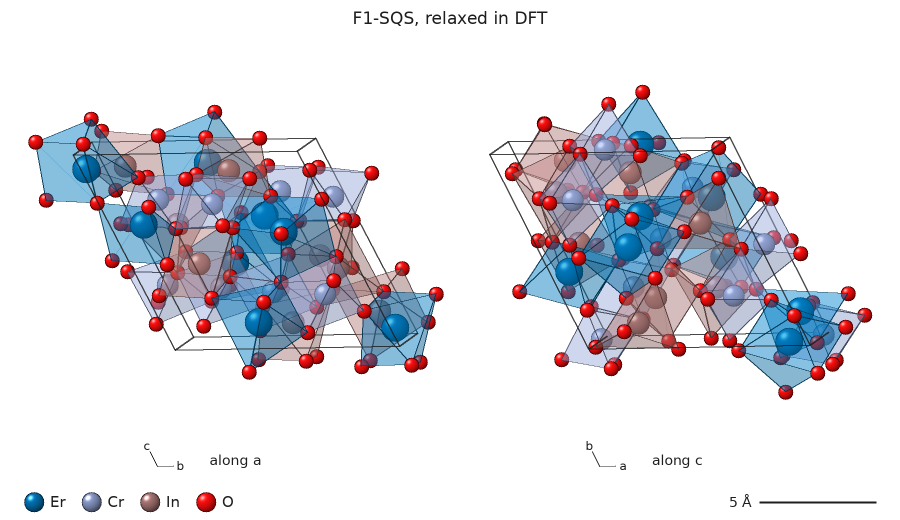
F1-SQS, relaxed in DFT, seen along a (left) and along c (right), with its conventional cell outlined. Polyhedra are drawn round Er, Cr and In.

Volume 11.99 Å³/atom. Energy +20.2 meV/atom above DFT's lowest, where the learned potential had +30.3 above its own lowest of these.
On the final k-mesh, 3×3×3, the largest force is 0.008 eV/Å.
The gap is 0.53 eV, and the smallest direct one 0.56 eV.
The valence top lies at k = (0.333, -0.333, 0.333) in the calculated cell's axes in the up spin, and is 57% Cr d and 38% O p. Its inverse masses along x, y and z are 0.24, 0.33 and 0.10 per electron mass.
The conduction bottom lies at k = (0.000, 0.000, 0.000) in the calculated cell's axes in the up spin, and is 70% Cr d and 22% O p. Its inverse masses along x, y and z are 0.15, 0.19 and 0.14 per electron mass.
The net moment's size is 16.00 μB for the 64 atoms, with O -0.07 to 0.02 and Cr 1.90 to 1.92 in the atoms' spheres.
The relaxation and the bands in r²SCAN+rVV10 took 31949 s on 16 CPU cores (AMD EPYC), not counting earlier runs of it.
The density of states per eV and atom, smeared by 0.1 eV, against the energy in eV from the valence top. An orbital's share counts only what lies in the atoms' spheres. Energies with no states are left out. Columns: total, O p, Cr d, In s, Er d, up, down.
-7.2: 0.02 0.01 0.00 0.00 0.00 0.02 0.00
-7.0: 0.13 0.05 0.01 0.03 0.00 0.10 0.02
-6.8: 0.21 0.09 0.01 0.04 0.00 0.12 0.09
-6.6: 0.27 0.12 0.02 0.05 0.01 0.15 0.12
-6.4: 0.29 0.13 0.02 0.05 0.01 0.14 0.15
-6.2: 0.22 0.10 0.02 0.04 0.01 0.09 0.13
-6.0: 0.26 0.12 0.03 0.02 0.01 0.17 0.09
-5.8: 0.30 0.14 0.03 0.01 0.01 0.21 0.09
-5.6: 0.50 0.25 0.05 0.01 0.02 0.27 0.23
-5.4: 0.65 0.33 0.07 0.01 0.02 0.35 0.31
-5.2: 0.77 0.39 0.09 0.01 0.03 0.41 0.36
-5.0: 0.88 0.46 0.10 0.01 0.04 0.44 0.44
-4.8: 0.85 0.46 0.10 0.01 0.04 0.43 0.43
-4.6: 0.86 0.47 0.11 0.01 0.04 0.42 0.44
-4.4: 0.76 0.42 0.09 0.01 0.03 0.33 0.43
-4.2: 0.63 0.35 0.06 0.01 0.03 0.28 0.35
-4.0: 0.60 0.34 0.05 0.01 0.03 0.30 0.31
-3.8: 0.68 0.39 0.04 0.01 0.04 0.33 0.35
-3.6: 0.74 0.44 0.04 0.01 0.04 0.36 0.38
-3.4: 0.80 0.49 0.04 0.01 0.05 0.40 0.41
-3.2: 0.88 0.55 0.04 0.00 0.05 0.45 0.43
-3.0: 0.91 0.59 0.04 0.00 0.04 0.45 0.46
-2.8: 0.88 0.58 0.04 0.00 0.04 0.44 0.44
-2.6: 0.85 0.56 0.04 0.00 0.04 0.43 0.42
-2.4: 0.79 0.53 0.03 0.00 0.03 0.40 0.39
-2.2: 0.83 0.57 0.03 0.00 0.03 0.41 0.42
-2.0: 0.78 0.55 0.03 0.00 0.02 0.36 0.42
-1.8: 0.79 0.56 0.03 0.00 0.02 0.39 0.40
-1.6: 0.73 0.52 0.02 0.00 0.02 0.34 0.39
-1.4: 0.54 0.39 0.02 0.00 0.01 0.27 0.28
-1.2: 0.36 0.25 0.03 0.00 0.01 0.16 0.20
-1.0: 0.17 0.06 0.08 0.00 0.00 0.14 0.02
-0.8: 0.25 0.06 0.17 0.00 0.00 0.25 0.00
-0.6: 0.24 0.06 0.15 0.00 0.00 0.24 0.00
-0.4: 0.26 0.07 0.15 0.00 0.00 0.26 0.00
-0.2: 0.21 0.07 0.12 0.00 0.00 0.21 0.00
0.0: 0.10 0.03 0.05 0.00 0.00 0.10 0.00
0.4: 0.04 0.01 0.02 0.00 0.00 0.04 0.00
0.6: 0.34 0.07 0.22 0.00 0.01 0.34 0.00
0.8: 0.24 0.05 0.15 0.00 0.00 0.24 0.00
1.0: 0.01 0.00 0.01 0.00 0.00 0.01 0.00
1.8: 0.10 0.01 0.07 0.00 0.00 0.00 0.10
2.0: 0.35 0.04 0.25 0.01 0.01 0.00 0.35
2.2: 0.27 0.03 0.20 0.00 0.00 0.00 0.27
2.4: 0.11 0.01 0.07 0.01 0.00 0.01 0.10
2.6: 0.21 0.03 0.12 0.02 0.00 0.07 0.14
2.8: 0.38 0.05 0.23 0.02 0.01 0.16 0.22
3.0: 0.55 0.07 0.37 0.02 0.01 0.21 0.34
3.2: 0.54 0.07 0.37 0.02 0.01 0.20 0.34
3.4: 0.30 0.05 0.18 0.02 0.01 0.19 0.12
3.6: 0.38 0.07 0.22 0.02 0.01 0.24 0.14
3.8: 0.42 0.08 0.24 0.03 0.01 0.22 0.21
4.0: 0.27 0.05 0.14 0.03 0.01 0.08 0.19
4.2: 0.24 0.05 0.10 0.03 0.01 0.06 0.18
4.4: 0.25 0.05 0.12 0.03 0.01 0.04 0.21
4.6: 0.29 0.06 0.14 0.03 0.02 0.05 0.24
4.8: 0.26 0.05 0.11 0.04 0.02 0.07 0.19
5.0: 0.23 0.05 0.05 0.06 0.02 0.11 0.12
5.2: 0.22 0.05 0.03 0.07 0.03 0.09 0.13
5.4: 0.29 0.06 0.02 0.07 0.09 0.16 0.13
5.6: 0.28 0.05 0.02 0.04 0.12 0.12 0.17
5.8: 0.28 0.05 0.01 0.02 0.13 0.15 0.13
6.0: 0.42 0.06 0.01 0.02 0.21 0.22 0.20
6.2: 0.50 0.07 0.01 0.01 0.25 0.25 0.25
6.4: 0.51 0.07 0.02 0.01 0.26 0.25 0.26
6.6: 0.36 0.05 0.01 0.01 0.18 0.17 0.19
6.8: 0.31 0.04 0.01 0.01 0.15 0.14 0.16
7.0: 0.26 0.03 0.00 0.01 0.13 0.13 0.13
7.2: 0.31 0.03 0.00 0.01 0.16 0.16 0.15
7.4: 0.31 0.03 0.01 0.01 0.16 0.15 0.15
7.6: 0.33 0.04 0.01 0.01 0.15 0.16 0.16
7.8: 0.32 0.04 0.01 0.01 0.14 0.16 0.16
8.0: 0.25 0.03 0.00 0.01 0.10 0.12 0.13

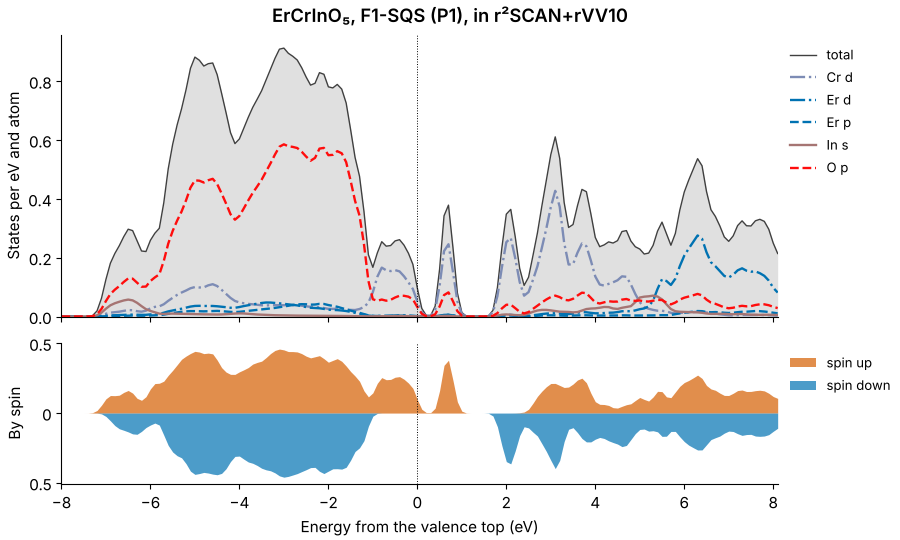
Density of states of F1-SQS, smeared by 0.1 eV. The gap on the k-mesh is 0.53 eV. The valence top has most weight on Cr d, and the conduction bottom on Cr d. No bands along a path were calculated for this cell of 64 atoms.
